# The vibrations of Bi3SbW3I32

The nominal charges in Bi3SbW3I32 are Bi +3, Sb +5, W +6 and I -1. These are the harmonic vibrations of its low states, in a learned interatomic potential.

## S1, at 0.0 meV/atom

Harmonic phonons, in a supercell of 78 atoms: the mean frequency is 2.45 THz and the highest 7.94 THz.
This small supercell only interpolates most wave vectors, so imaginary modes in it are weak evidence of instability. They came out at q = (0, 0.5, 0), 0.61i THz (its cell is too large to follow); q = (0, 0.5, 0.5), 0.48i THz (its cell is too large to follow); q = (0.5, 0, 0.5), 0.47i THz (its cell is too large to follow); q = (0.5, 0, 0), 0.44i THz (its cell is too large to follow).
On the mesh, 0.5% of the modes came out below 0.3i THz. Imaginary modes count as real in what follows.
The zero-point energy is 15.2 meV/atom. The vibrational free energy is -91.0 meV/atom at 300 K and -530.7 at 900 K, with entropies of 6.58 and 9.85 k per atom.

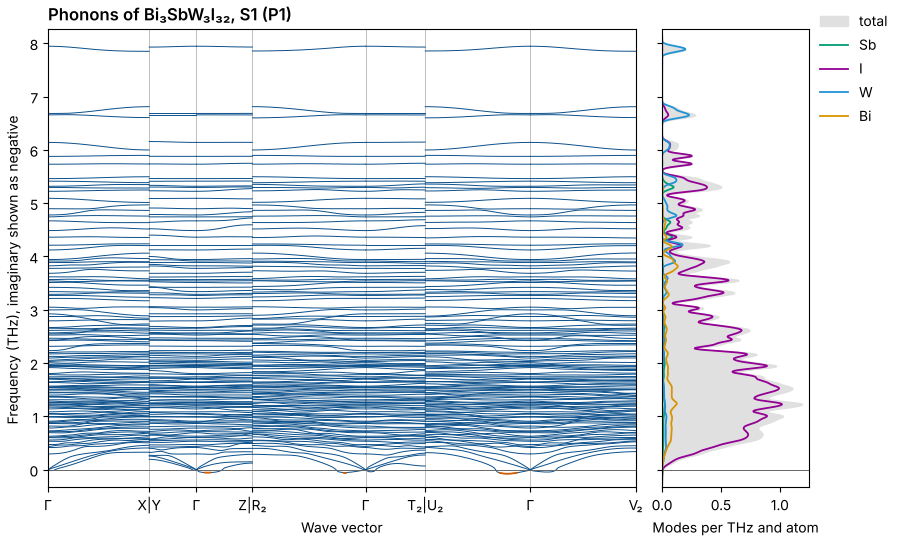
The phonon dispersion of S1, the lowest state, and its density of states by element, from finite displacements in a supercell of 624 atoms in the learned potential, with no splitting of longitudinal and transverse optical modes at Γ. No branch is imaginary by more than 0.1i THz. The search's smaller supercell had given 0.61i THz at q = (0, 0.5, 0), which this one doesn't bear out. The top tenth of the frequency range, which ends near 8.0 THz, is 99% W by kinetic energy, and the lowest 15% of the modes are 85% I.

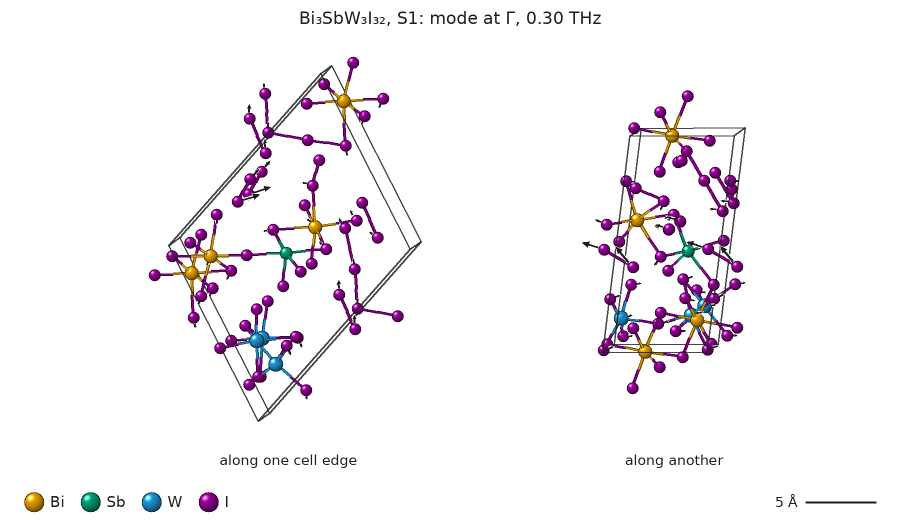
The lowest optical mode at Γ, in S1: 0.30 THz (10 cm⁻¹). By kinetic energy it is 86% I. The arrows give the atoms' displacements, much enlarged and seen along two edges of the cell. Those under 15% of the largest are left out.

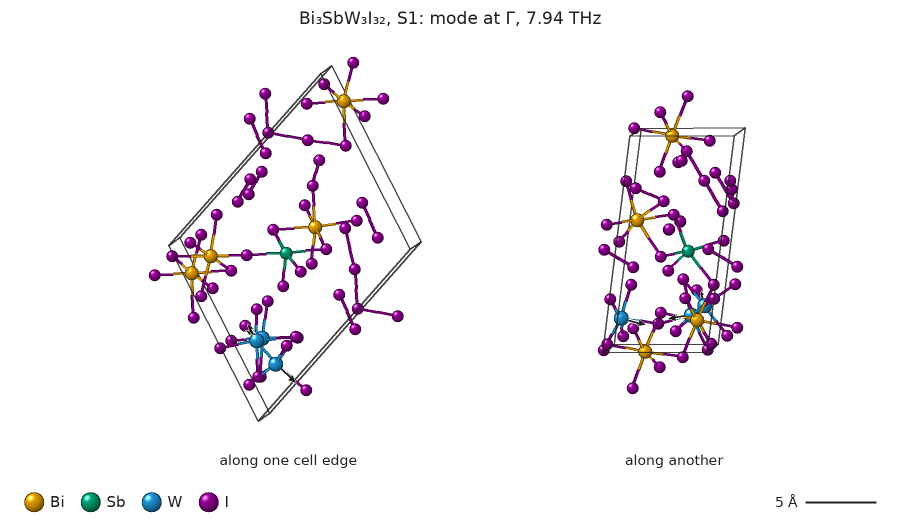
The highest mode at Γ, in S1: 7.94 THz (265 cm⁻¹). By kinetic energy it is 99% W. The arrows give the atoms' displacements, much enlarged and seen along two edges of the cell. Those under 15% of the largest are left out.

## S4, at +0.8 meV/atom

Harmonic phonons, in a supercell of 78 atoms: the mean frequency is 2.45 THz and the highest 7.99 THz.
This small supercell only interpolates most wave vectors, so imaginary modes in it are weak evidence of instability. They came out at q = (0, 0.5, 0), 0.58i THz (its cell is too large to follow); q = (0, 0.5, 0.5), 0.46i THz (its cell is too large to follow); q = (0.5, 0, 0.5), 0.41i THz (its cell is too large to follow); q = (0.5, 0, 0), 0.37i THz (its cell is too large to follow).
On the mesh, 0.5% of the modes came out below 0.3i THz. Imaginary modes count as real in what follows.
The zero-point energy is 15.2 meV/atom. The vibrational free energy is -90.9 meV/atom at 300 K and -530.2 at 900 K, with entropies of 6.57 and 9.84 k per atom.

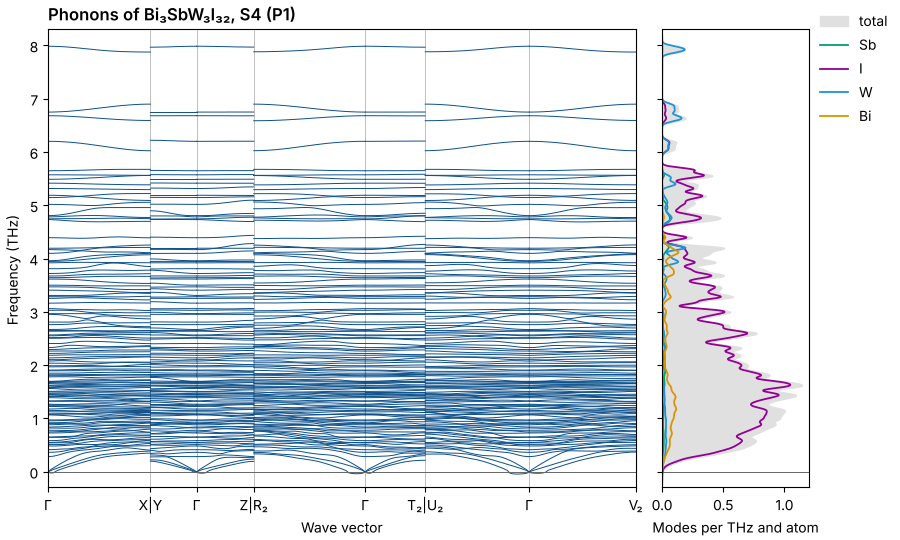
The phonon dispersion of S4, at +0.8 meV/atom, and its density of states by element, from finite displacements in a supercell of 624 atoms in the learned potential, with no splitting of longitudinal and transverse optical modes at Γ. No branch is imaginary by more than 0.1i THz. The search's smaller supercell had given 0.58i THz at q = (0, 0.5, 0), which this one doesn't bear out. The top tenth of the frequency range, which ends near 8.0 THz, is 99% W by kinetic energy, and the lowest 15% of the modes are 85% I.

## S7, at +1.0 meV/atom

Harmonic phonons, in a supercell of 39 atoms: the mean frequency is 2.33 THz and the highest 5.68 THz.
This small supercell only interpolates most wave vectors, so imaginary modes in it are weak evidence of instability. They came out at q = (0.5, 0.5, 0.5), 1.00i THz (its cell is too large to follow); q = (0.5, 0, 0.5), 0.98i THz (its cell is too large to follow); q = (0.5, 0.5, 0), 0.98i THz (its cell is too large to follow); q = (0.5, 0, 0), 0.96i THz (its cell is too large to follow).
On the mesh, 3.1% of the modes came out below 0.3i THz. Imaginary modes count as real in what follows.
The zero-point energy is 14.7 meV/atom. The vibrational free energy is -90.7 meV/atom at 300 K and -529.3 at 900 K, with entropies of 6.56 and 9.83 k per atom.

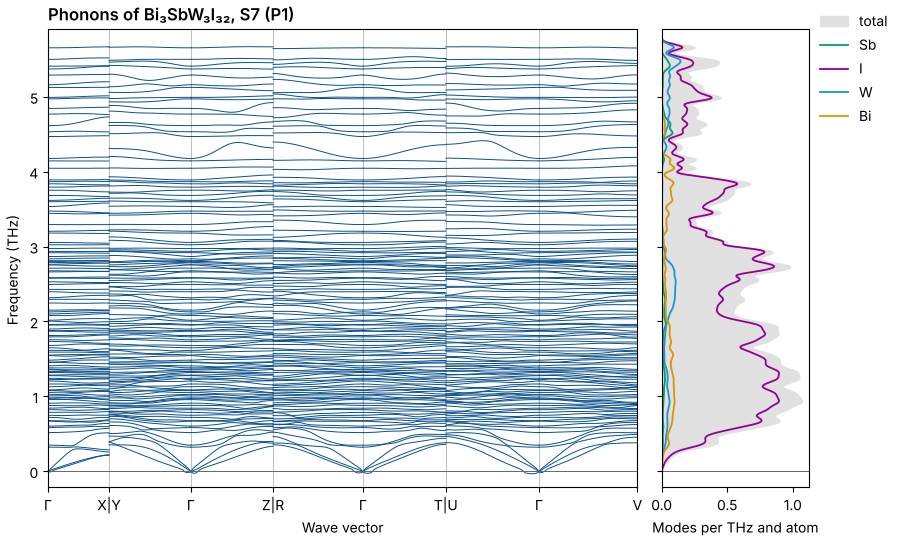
The phonon dispersion of S7, at +1.0 meV/atom, and its density of states by element, from finite displacements in a supercell of 312 atoms in the learned potential, with no splitting of longitudinal and transverse optical modes at Γ. No branch is imaginary by more than 0.1i THz. The search's smaller supercell had given 1.00i THz at q = (0.5, 0.5, 0.5), which this one doesn't bear out. The top tenth of the frequency range, which ends near 5.7 THz, is 62% I and 30% W by kinetic energy, and the lowest 15% of the modes are 82% I.
